# The vibrations of NaCr3Cl8O

The nominal charges in NaCr3Cl8O are Na +1, Cr +3, Cl -1 and O -2. These are the harmonic vibrations of its low states, in a learned interatomic potential.

## S1, at 0.0 meV/atom

Harmonic phonons, in a supercell of 78 atoms: the mean frequency is 6.91 THz and the highest 20.17 THz.
This small supercell only interpolates most wave vectors, so imaginary modes in it are weak evidence of instability. They came out at q = (0.5, 0, 0), 0.82i THz.
The zero-point energy is 42.9 meV/atom. The vibrational free energy is -0.5 meV/atom at 300 K and -270.5 at 900 K, with entropies of 3.40 and 6.53 k per atom.

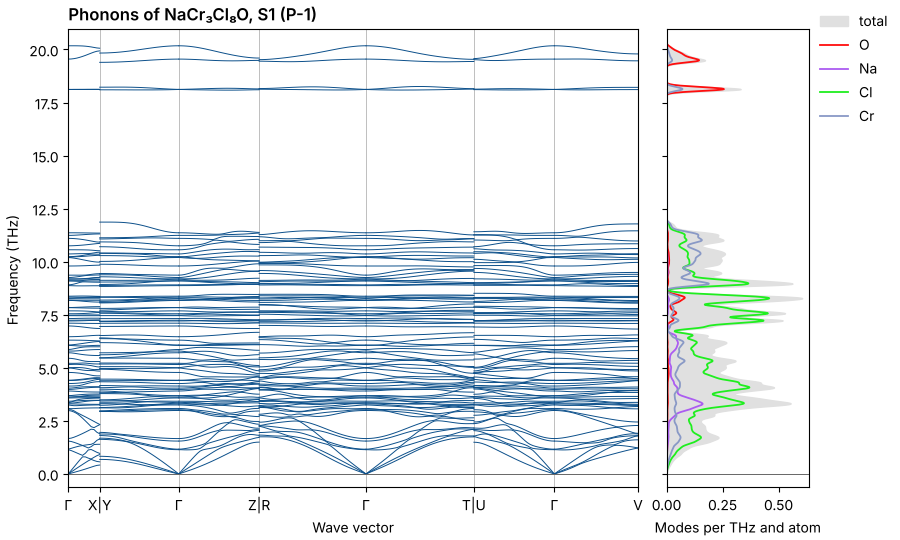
The phonon dispersion of S1, the lowest state, and its density of states by element, from finite displacements in a supercell of 832 atoms in the learned potential, with no splitting of longitudinal and transverse optical modes at Γ. No branch is imaginary. The search's smaller supercell had given 0.82i THz at q = (0.5, 0, 0), which this one doesn't bear out. The top tenth of the frequency range, which ends near 20.2 THz, is 82% O and 17% Cr by kinetic energy, and the lowest 15% of the modes are 62% Cl and 23% Cr.

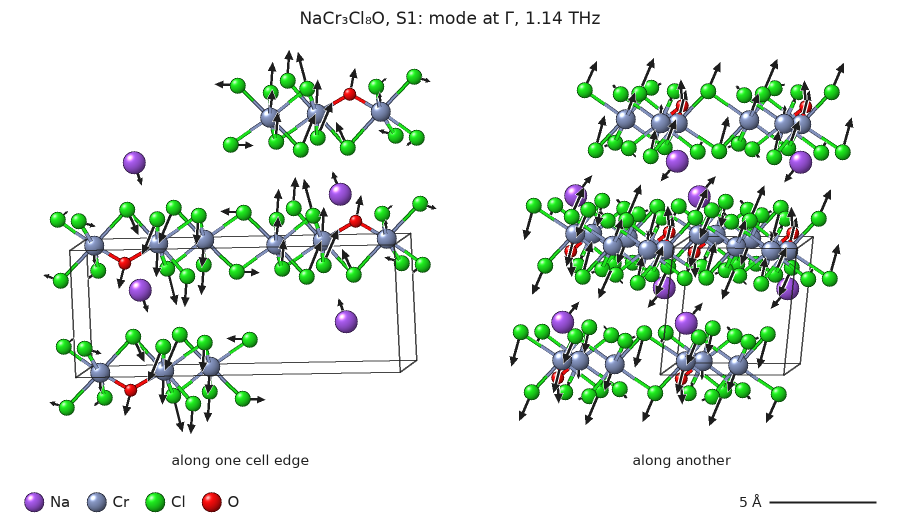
The lowest optical mode at Γ, in S1: 1.14 THz (38 cm⁻¹). By kinetic energy it is 68% Cl and 26% Cr. The arrows give the atoms' displacements, much enlarged and seen along two edges of the cell. Those under 15% of the largest are left out.

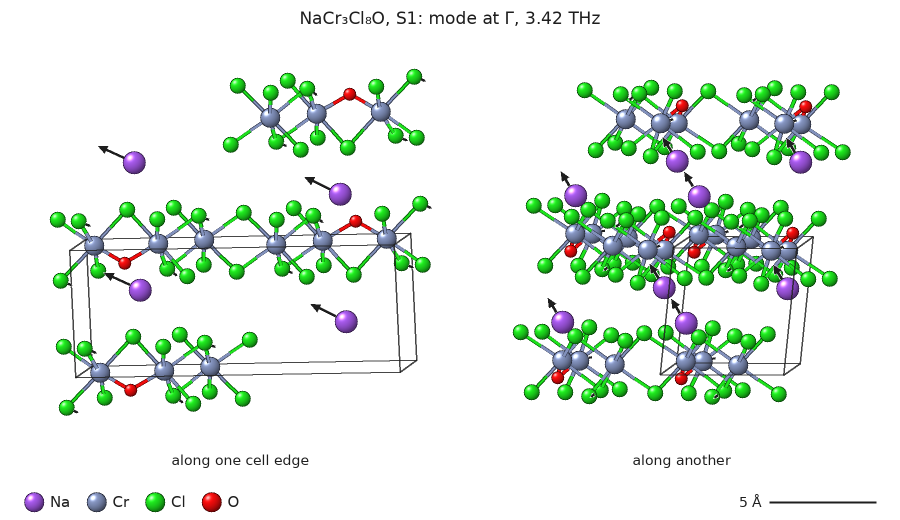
The mode at Γ in which Na carries most of the motion, in S1: 3.42 THz (114 cm⁻¹). By kinetic energy it is 71% Na and 23% Cl. The arrows give the atoms' displacements, much enlarged and seen along two edges of the cell. Those under 15% of the largest are left out.

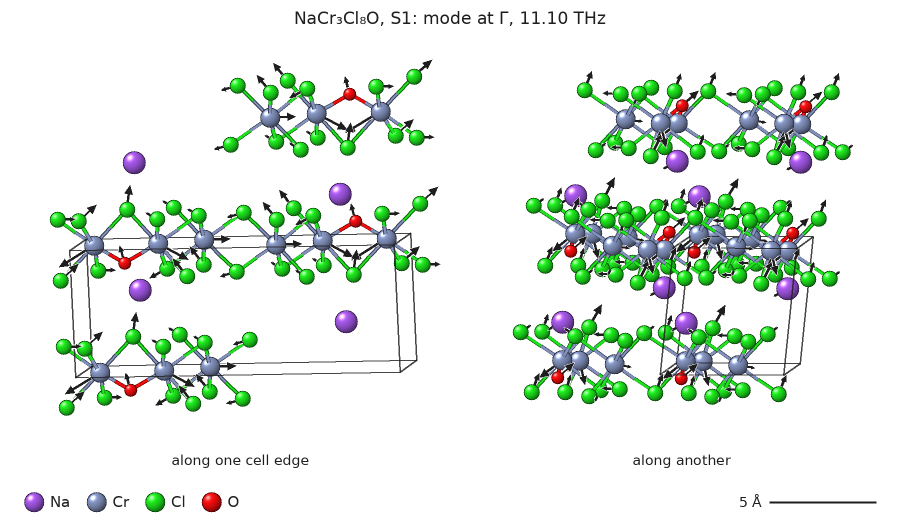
The mode at Γ in which Cr carries most of the motion, in S1: 11.10 THz (370 cm⁻¹). By kinetic energy it is 65% Cr and 32% Cl. The arrows give the atoms' displacements, much enlarged and seen along two edges of the cell. Those under 15% of the largest are left out.

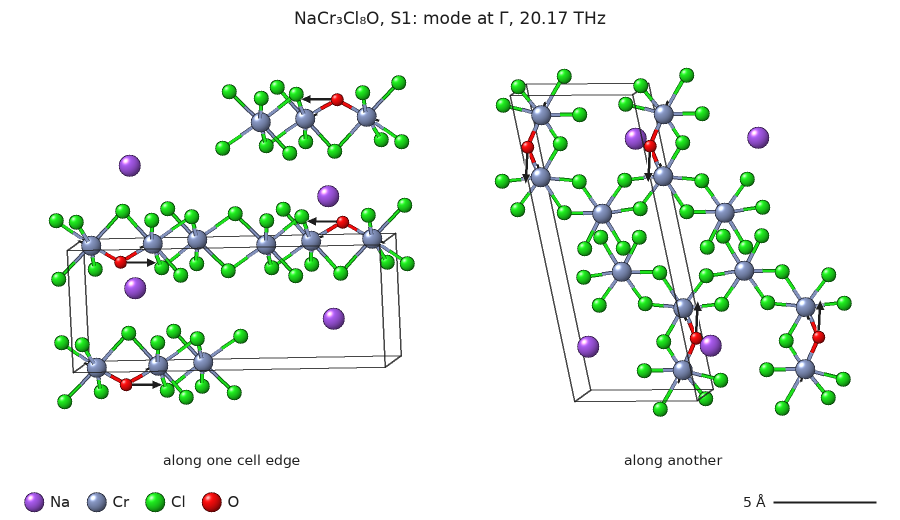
The highest mode at Γ, in S1: 20.17 THz (673 cm⁻¹). By kinetic energy it is 84% O and 16% Cr. The arrows give the atoms' displacements, much enlarged and seen along two edges of the cell. Those under 15% of the largest are left out.

## S4, at +2.1 meV/atom

Harmonic phonons, in a supercell of 78 atoms: the mean frequency is 6.90 THz and the highest 19.77 THz.
Unstable at q = (0, 0.5, 0), 0.90i THz; q = (0, 0.5, 0.5), 0.43i THz.
Following a mode lowered the energy by 2.1 meV/atom, so this is a saddle point.
The zero-point energy is 42.8 meV/atom. The vibrational free energy is -0.3 meV/atom at 300 K and -270.0 at 900 K, with entropies of 3.39 and 6.53 k per atom.

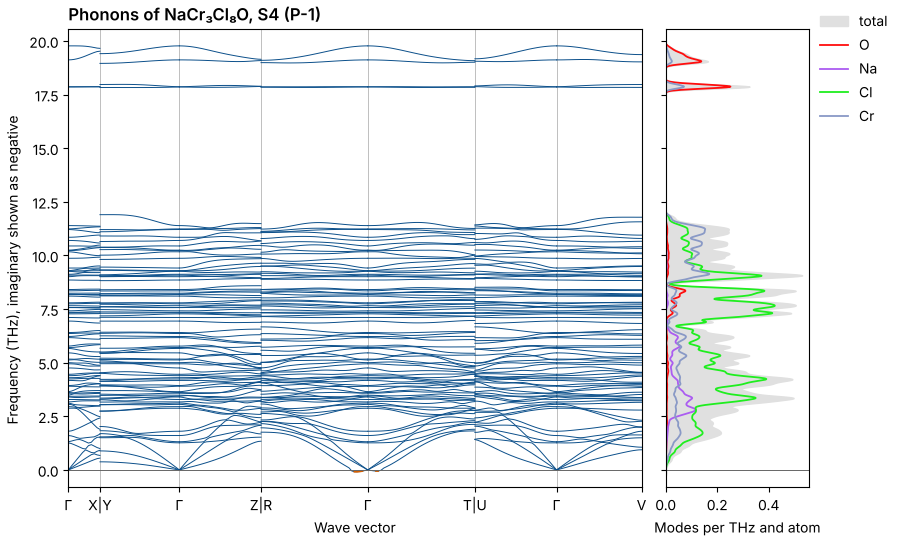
The phonon dispersion of S4, at +2.1 meV/atom, and its density of states by element, from finite displacements in a supercell of 832 atoms in the learned potential, with no splitting of longitudinal and transverse optical modes at Γ. No branch is imaginary by more than 0.1i THz. The search's smaller supercell had given 0.90i THz at q = (0, 0.5, 0), which this one doesn't bear out. The top tenth of the frequency range, which ends near 19.8 THz, is 81% O and 18% Cr by kinetic energy, and the lowest 15% of the modes are 59% Cl, 22% Cr and 17% Na.

## S10, at +2.9 meV/atom

Harmonic phonons, in a supercell of 78 atoms: the mean frequency is 6.91 THz and the highest 19.65 THz.
Unstable at q = (0, 0.5, 0), 1.18i THz; q = (0, 0.5, 0.5), 0.75i THz.
Following a mode lowered the energy by 1.1 meV/atom, so this is a saddle point.
On the mesh, 0.2% of the modes came out below 0.3i THz. Imaginary modes count as real in what follows.
The zero-point energy is 42.8 meV/atom. The vibrational free energy is -0.4 meV/atom at 300 K and -270.2 at 900 K, with entropies of 3.39 and 6.53 k per atom.

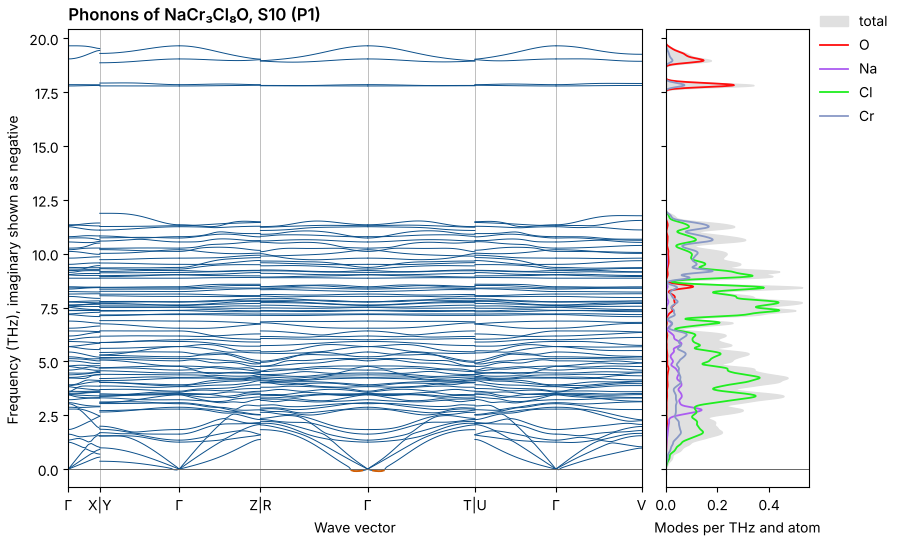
The phonon dispersion of S10, at +2.9 meV/atom, and its density of states by element, from finite displacements in a supercell of 832 atoms in the learned potential, with no splitting of longitudinal and transverse optical modes at Γ. No branch is imaginary by more than 0.1i THz. The search's smaller supercell had given 1.18i THz at q = (0, 0.5, 0), which this one doesn't bear out. The top tenth of the frequency range, which ends near 19.7 THz, is 81% O and 18% Cr by kinetic energy, and the lowest 15% of the modes are 59% Cl, 23% Cr and 17% Na.
